# Isotope shifts of the vibrations: Ca5Mg4H14S2, polymorph F1

The nominal charges in Ca5Mg4H14S2 are Ca +2, Mg +2, H -1 and S -2.

The state of this polymorph that was run is F1-1.

The modes are from r²SCAN+rVV10, in our DFT code.

Changing an isotope changes the masses and leaves the force constants alone, so the shifts show which atoms each line belongs to. The dynamical matrix was built again from the force constants that were calculated for the vibrations at Γ, with each of the elements below in turn given another mass, and modes were paired by the overlap of their eigenvectors. A star marks a pair whose squared overlap is under 0.7, where the new mass mixes neighbouring modes and the shift means little. The masses are physical constants.

| Element | Usual mass (amu) | Substituted mass (amu) |
| --- | --- | --- |
| H | 1.008 | 2.014 |
| Mg | 24.305 | 25.983 |
| S | 32.060 | 33.968 |
| Ca | 40.078 | 43.955 |

| cm⁻¹ | Symmetry | H's share (%), and shift with ²H (cm⁻¹) | Mg's share (%), and shift with ²⁶Mg (cm⁻¹) | S's share (%), and shift with ³⁴S (cm⁻¹) | Ca's share (%), and shift with ⁴⁴Ca (cm⁻¹) |
| --- | --- | --- | --- | --- | --- |
| 71.9 | A | 3, -0.96 | 72, -1.72 | 1, -0.03 | 24, -0.85 |
| 101.0 | A | 2, -1.24 | 28, -0.99 | 18, -0.60 | 52, -2.56 |
| 102.3 | A | 3, -1.49 | 42, -1.49 | 13, -0.36 | 43, -2.05 |
| 107.4 | A | 5, -3.01 | 35, -1.35 | 22, -0.69 | 37, -1.96 |
| 112.4 | A | 2, -1.25 | 23, -0.84 | 9, -0.29 | 66, -3.40 |
| 120.4 | A | 2, -1.37 | 20, -0.87 | 7, -0.26 | 71, -4.01 |
| 121.7 | A | 1, -0.90 | 40, -1.72 | 5, -0.17 | 54, -3.15 |
| 123.9 | A | 2, -1.24 | 29, -1.18 | 14, -0.53 | 55, -3.18 |
| 129.5 | A | 3, -1.92 | 45, -2.02 | 8, -0.32 | 44, -2.82 |
| 135.8 | A | 2, -1.65 | 30, -1.40 | 14, -0.56 | 54, -3.55 |
| 137.3 | A | 2, -1.70 | 13, -0.65 | 3, -0.11 | 82, -5.17 |
| 139.4 | A | 2, -1.16 | 22, -1.02 | 13, -0.60 | 63, -4.32 |
| 142.0 | A | 1, -0.89 | 19, -0.89 | 13, -0.52 | 67, -4.13 |
| 146.8 | A | 2, -1.88 | 24, -1.19 | 15, -0.70 | 58, -4.25 |
| 148.6 | A | 1, -0.90 | 14, -0.72 | 8, -0.35 | 77, -5.17 |
| 152.5 | A | 1, -1.09 | 14, -0.77 | 13, -0.60 | 71, -5.11 |
| 156.3 | A | 2, -1.39 | 13, -0.72 | 7, -0.36 | 78, -5.43 |
| 159.4 | A | 2, -2.00 | 33, -1.78 | 21, -1.15 | 44, -3.58 |
| 162.2 | A | 2, -1.52 | 19, -1.22* | 18, -1.04 | 61, -4.90 |
| 163.0 | A | 2, -1.97 | 31, -1.57* | 9, -0.37 | 57, -4.13 |
| 165.6 | A | 1, -1.21 | 18, -1.04 | 40, -1.67 | 40, -3.44 |
| 169.5 | A | 1, -1.04 | 24, -1.56 | 17, -1.00 | 58, -5.14* |
| 170.2 | A | 2, -1.57 | 21, -1.13 | 10, -0.40 | 68, -4.40* |
| 173.3 | A | 1, -1.55 | 19, -1.13 | 21, -0.99 | 58, -4.40 |
| 174.9 | A | 1, -0.74 | 28, -1.66 | 20, -1.05 | 51, -3.64 |
| 175.9 | A | 2, -2.15* | 16, -0.93 | 12, -0.58 | 70, -5.90* |
| 180.3 | A | 1, -1.12 | 21, -1.20 | 20, -0.93 | 58, -4.47 |
| 185.7 | A | 1, -0.93 | 22, -2.15* | 30, -1.94 | 47, -3.98* |
| 186.6 | A | 2, -0.69* | 38, -1.71* | 13, -0.33 | 46, -4.09* |
| 187.8 | A | 4, -4.88* | 39, -2.21 | 8, -0.40 | 49, -3.89 |
| 194.0 | A | 2, -1.98 | 29, -2.39 | 23, -1.86 | 46, -4.23 |
| 195.7 | A | 2, -1.37 | 34, -1.83 | 36, -1.55 | 29, -2.49 |
| 201.6 | A | 2, -1.70 | 49, -3.23 | 7, -0.34 | 43, -4.21* |
| 202.8 | A | 2, -2.10 | 18, -1.27 | 31, -2.07 | 50, -4.58* |
| 206.2 | A | 2, -1.95 | 24, -1.66 | 26, -1.81 | 49, -4.84 |
| 207.9 | A | 2, -2.56 | 37, -2.81 | 33, -2.09 | 27, -2.92 |
| 211.7 | A | 2, -2.35 | 21, -1.67 | 22, -1.34 | 55, -4.98 |
| 215.3 | A | 2, -1.44 | 37, -2.56 | 36, -1.93 | 26, -2.73 |
| 217.6 | A | 2, -1.92 | 38, -2.78 | 19, -1.28 | 41, -3.77* |
| 223.8 | A | 2, -3.56* | 35, -2.59 | 34, -2.29 | 29, -2.88* |
| 225.3 | A | 2, -2.44* | 17, -1.61* | 30, -1.78 | 51, -5.86* |
| 226.7 | A | 2, -2.03 | 34, -2.19* | 18, -0.80 | 46, -3.85* |
| 233.3 | A | 2, -2.13 | 41, -3.28 | 3, -0.16 | 53, -5.62 |
| 233.6 | A | 2, -3.74* | 43, -3.18 | 25, -1.77 | 29, -3.13 |
| 239.9 | A | 2, -2.73 | 59, -4.51 | 7, -0.43 | 33, -3.51 |
| 246.5 | A | 2, -1.63 | 43, -3.38 | 5, -0.33 | 51, -5.22 |
| 248.1 | A | 3, -5.50 | 48, -3.77 | 4, -0.29 | 45, -4.88 |
| 257.5 | A | 3, -6.21* | 44, -3.57 | 15, -1.23 | 39, -4.69 |
| 264.2 | A | 5, -6.65* | 51, -4.30 | 11, -1.00 | 32, -3.64 |
| 267.9 | A | 1, -3.73* | 34, -3.22 | 29, -2.22 | 35, -4.12 |
| 270.4 | A | 3, -3.55* | 48, -4.08 | 19, -1.33 | 30, -3.36 |
| 274.6 | A | 1, -0.74 | 46, -3.96 | 42, -3.18 | 12, -1.17 |
| 281.2 | A | 1, -1.90 | 46, -4.35 | 8, 0.21* | 45, -5.45 |
| 283.5 | A | 4, -11.27* | 51, -4.96 | 11, 0.16 | 34, -4.71 |
| 286.1 | A | 3, -0.35* | 22, -2.37 | 63, -7.15* | 12, -1.10 |
| 290.5 | A | 3, -3.20* | 41, -3.60 | 32, -2.60 | 24, -2.57 |
| 297.8 | A | 8, -20.04* | 66, -6.15 | 12, -0.89 | 14, -1.73 |
| 304.6 | A | 2, -1.81* | 43, -4.74 | 42, -3.92 | 13, -2.58* |
| 306.8 | A | 4, -9.36* | 57, -5.11 | 15, -1.04 | 25, -2.29* |
| 309.6 | A | 3, -5.12* | 57, -5.29 | 30, -2.22 | 10, -1.40 |
| 317.4 | A | 2, -3.32 | 73, -7.78 | 13, -1.14 | 11, -2.35* |
| 318.8 | A | 5, -8.50* | 64, -6.25 | 11, -0.77 | 20, -1.74* |
| 325.1 | A | 4, -8.85* | 61, -6.35 | 6, -0.45 | 29, -3.94 |
| 410.1 | A | 87, -87.25* | 9, -1.11 | 1, -0.16 | 3, -0.47 |
| 440.1 | A | 78, -85.76* | 17, -2.41 | 0, -0.05 | 4, -0.78 |
| 471.3 | A | 93, -124.84 | 3, -0.41 | 0, -0.04 | 4, -0.74 |
| 517.5 | A | 92, -137.19 | 5, -0.76 | 0, -0.06 | 3, -0.71 |
| 537.5 | A | 92, -139.40 | 5, -0.85 | 0, -0.02 | 3, -0.62 |
| 559.1 | A | 91, -142.05 | 4, -0.69 | 0, -0.02 | 5, -1.19 |
| 605.6 | A | 94, -162.21 | 5, -0.98 | 0, -0.02 | 1, -0.16 |
| 632.9 | A | 98, -180.84 | 1, -0.19 | 0, -0.01 | 1, -0.21 |
| 643.7 | A | 96, -177.93 | 3, -0.71 | 0, -0.03 | 1, -0.15 |
| 676.1 | A | 98, -193.39 | 1, -0.13 | 0, -0.01 | 1, -0.33 |
| 680.5 | A | 97, -191.28 | 2, -0.35 | 0, -0.05 | 1, -0.29 |
| 696.3 | A | 97, -196.37 | 1, -0.33 | 0, -0.01 | 1, -0.44 |
| 710.1 | A | 98, -203.16 | 1, -0.24 | 0, -0.01 | 1, -0.22 |
| 724.3 | A | 98, -207.37 | 1, -0.29 | 0, -0.03 | 1, -0.19 |
| 729.8 | A | 97, -206.82* | 2, -0.47 | 0, -0.02 | 1, -0.22 |
| 737.8 | A | 98, -211.49* | 1, -0.19 | 0, -0.05 | 0, -0.15 |
| 740.2 | A | 98, -210.96* | 1, -0.22 | 0, -0.02 | 1, -0.16 |
| 756.9 | A | 99, -218.53 | 1, -0.15 | 0, -0.04 | 0, -0.06 |
| 762.9 | A | 99, -219.48 | 1, -0.19 | 0, -0.02 | 0, -0.15 |
| 775.8 | A | 99, -224.63 | 0, -0.08 | 0, -0.01 | 0, -0.15 |
| 799.7 | A | 99, -231.65 | 0, -0.11 | 0, -0.02 | 0, -0.10 |
| 803.1 | A | 99, -232.46 | 1, -0.13 | 0, -0.01 | 0, -0.10 |
| 808.3 | A | 99, -234.05 | 0, -0.12 | 0, -0.02 | 0, -0.09 |
| 817.3 | A | 99, -236.00 | 0, -0.13 | 0, -0.01 | 0, -0.17 |
| 822.3 | A | 99, -237.74 | 1, -0.16 | 0, -0.01 | 0, -0.11 |
| 828.7 | A | 99, -238.58 | 1, -0.21 | 0, -0.06 | 0, -0.08 |
| 843.3 | A | 99, -243.33 | 0, -0.12 | 0, -0.03 | 0, -0.17 |
| 848.1 | A | 99, -244.79 | 0, -0.08 | 0, -0.04 | 1, -0.20 |
| 852.0 | A | 99, -244.90 | 1, -0.20 | 0, -0.05 | 0, -0.17 |
| 866.5 | A | 99, -249.23 | 1, -0.24 | 0, -0.02 | 0, -0.10 |
| 875.9 | A | 99, -253.38 | 0, -0.09 | 0, -0.02 | 0, -0.19 |
| 880.1 | A | 98, -253.03* | 1, -0.31 | 0, -0.05 | 0, -0.17 |
| 886.9 | A | 99, -256.10* | 0, -0.10 | 0, -0.02 | 0, -0.09 |
| 898.9 | A | 99, -258.59 | 1, -0.25 | 0, -0.05 | 0, -0.17 |
| 902.3 | A | 99, -259.99 | 0, -0.13 | 0, -0.05 | 0, -0.16 |
| 910.5 | A | 99, -263.57 | 0, -0.11 | 0, -0.01 | 0, -0.17 |
| 915.9 | A | 99, -265.01 | 0, -0.09 | 0, -0.04 | 0, -0.16 |
| 921.4 | A | 99, -266.64 | 0, -0.14 | 0, -0.04 | 0, -0.08 |
| 935.0 | A | 99, -271.06 | 0, -0.07 | 0, -0.04 | 0, -0.14 |
| 936.5 | A | 99, -271.10 | 0, -0.13 | 0, -0.03 | 0, -0.12 |
| 939.0 | A | 99, -272.05 | 0, -0.07 | 0, -0.03 | 0, -0.16 |
| 952.4 | A | 99, -275.64 | 0, -0.11 | 0, -0.07 | 0, -0.11 |
| 953.4 | A | 99, -275.81 | 0, -0.13 | 0, -0.04 | 0, -0.10 |
| 967.4 | A | 99, -279.15* | 0, -0.15 | 0, -0.05 | 0, -0.13 |
| 969.0 | A | 99, -281.55* | 0, -0.10 | 0, -0.02 | 0, -0.10 |
| 988.9 | A | 99, -286.45 | 0, -0.11 | 0, -0.04 | 0, -0.13 |
| 1002.2 | A | 99, -289.77 | 0, -0.15 | 0, -0.04 | 0, -0.14 |
| 1005.1 | A | 99, -291.43 | 0, -0.10 | 0, -0.03 | 0, -0.13 |
| 1009.5 | A | 99, -292.67 | 0, -0.08 | 0, -0.04 | 0, -0.16 |
| 1013.3 | A | 99, -293.66 | 0, -0.09 | 0, -0.02 | 0, -0.16 |
| 1021.0 | A | 99, -295.87 | 0, -0.13 | 0, -0.04 | 0, -0.08 |
| 1030.3 | A | 99, -298.75 | 0, -0.14 | 0, -0.04 | 0, -0.08 |
| 1033.3 | A | 100, -300.42 | 0, -0.10 | 0, -0.02 | 0, -0.05 |
| 1039.9 | A | 99, -302.11 | 0, -0.12 | 0, -0.01 | 0, -0.09 |
| 1047.9 | A | 99, -303.13 | 0, -0.16 | 0, -0.03 | 0, -0.15 |
| 1054.0 | A | 99, -306.03 | 0, -0.13 | 0, -0.02 | 0, -0.10 |
| 1057.0 | A | 99, -304.86 | 1, -0.19 | 0, -0.03 | 0, -0.18 |
| 1065.0 | A | 99, -307.95 | 1, -0.20 | 0, -0.04 | 0, -0.12 |
| 1074.9 | A | 99, -310.50 | 1, -0.20 | 0, -0.03 | 0, -0.12 |
| 1079.8 | A | 99, -312.69 | 0, -0.12 | 0, -0.01 | 0, -0.18 |
| 1087.8 | A | 99, -315.57 | 0, -0.09 | 0, -0.03 | 0, -0.14 |
| 1093.2 | A | 99, -316.46 | 0, -0.12 | 0, -0.02 | 0, -0.21 |
| 1100.0 | A | 99, -318.71 | 0, -0.06 | 0, -0.02 | 1, -0.25 |
| 1111.9 | A | 99, -321.72 | 1, -0.27 | 0, -0.02 | 0, -0.02 |
| 1146.2 | A | 100, -333.26 | 0, -0.07 | 0, -0.01 | 0, -0.13 |
| 1148.7 | A | 99, -332.38 | 1, -0.25 | 0, -0.02 | 0, -0.10 |
| 1154.2 | A | 99, -334.83 | 1, -0.20 | 0, -0.01 | 0, -0.07 |
| 1156.1 | A | 99, -334.27 | 1, -0.23 | 0, -0.03 | 0, -0.09 |
| 1159.9 | A | 99, -336.27 | 0, -0.14 | 0, 0.00 | 0, -0.15 |
| 1175.5 | A | 99, -341.52 | 0, -0.06 | 0, -0.01 | 0, -0.18 |
| 1185.0 | A | 99, -342.23 | 1, -0.34 | 0, -0.01 | 0, -0.03 |
| 1204.3 | A | 99, -345.84 | 1, -0.48 | 0, -0.02 | 0, -0.11 |
| 1212.6 | A | 100, -352.55 | 0, -0.08 | 0, -0.01 | 0, -0.13 |
| 1228.3 | A | 99, -355.68 | 0, -0.18 | 0, 0.00 | 0, -0.20 |
| 1253.3 | A | 99, -362.48 | 1, -0.40 | 0, -0.01 | 0, -0.12 |
| 1261.5 | A | 99, -363.48 | 1, -0.33 | 0, -0.01 | 0, -0.10 |
| 1287.2 | A | 99, -371.70 | 1, -0.27 | 0, -0.01 | 0, -0.12 |
| 1293.4 | A | 98, -371.12 | 1, -0.61 | 0, -0.01 | 0, -0.05 |
| 1309.7 | A | 100, -380.97 | 0, -0.11 | 0, 0.00 | 0, -0.07 |
| 1321.8 | A | 98, -379.04 | 1, -0.59 | 0, -0.02 | 0, -0.10 |
| 1446.4 | A | 99, -416.48 | 1, -0.56 | 0, 0.00 | 0, -0.02 |
| 1488.2 | A | 99, -428.05 | 1, -0.60 | 0, 0.00 | 0, -0.03 |
| 1515.6 | A | 99, -435.72 | 1, -0.65 | 0, 0.00 | 0, -0.02 |
| 1659.3 | A | 99, -479.90 | 1, -0.47 | 0, 0.00 | 0, -0.02 |

For a small change of mass, or a mode that the element dominates, and unless the mode mixes with a near one of its own symmetry, a shift is close to ω[√(1 − s(1 − m/m′)) − 1], where m and m′ are the two masses and s is the element's share of the kinetic energy. That is exact for a diatomic molecule, and for any mode to first order in the change of mass. For the mode at 1659 cm⁻¹ (A) with ²H that is 1659.3 × [√(1 − 0.991 × 0.4995) − 1] = -480.21 cm⁻¹, against -479.90 from the whole matrix. The shifts are harmonic, and leave out the change of volume and the disorder of a mixture of isotopes.

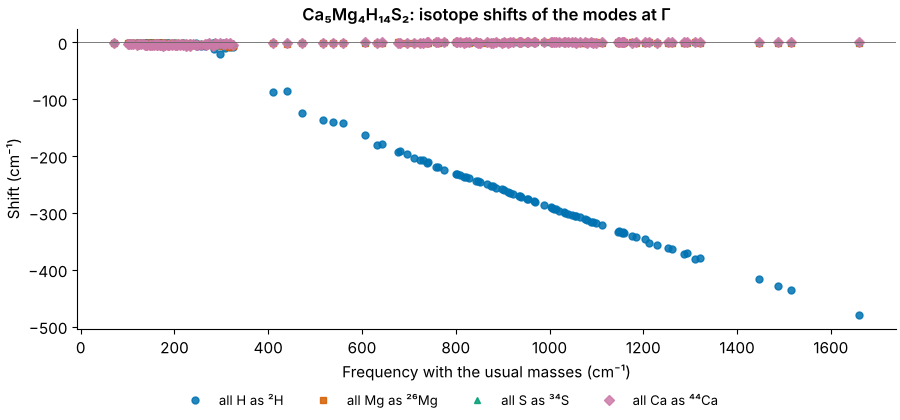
How far each real mode at Γ of polymorph F1 of Ca5Mg4H14S2 moves when all atoms of one element are given another isotope's mass.
